# Inelastic neutron scattering: BaTi4Ge8, polymorph S2

BaTi4Ge8 is treated as an alloy, with no charges.

The phonons here are calculated in the learned interatomic potential that was used for the structure search.

A neutron that creates a phonon loses that phonon's energy, so the scattering at each momentum transfer Q maps the spectrum. For one mode of angular frequency ω and eigenvector e, the strength is |Σ b·exp(−Q·U·Q/2)·(Q·e)/√m|²·(n + 1)·ħ/(2ω). Σ runs over the primitive cell's N atoms, b is the natural element's coherent scattering length in pymatgen's table, U the atom's mean square displacement, m its mass and n the mode's occupation. The dynamical matrix is taken at Q with the atoms' positions in its phases, so e already holds the phase factor through which the atoms interfere. S(Q, E) is the sum of the strengths in an energy bin, averaged over the directions of Q, and divided by N and by the bin's width. Modes under 0.1 THz are left out.

## Polymorph S2

The phonons are the learned potential's, from a supercell of 2184 atoms. In each of 40 shells of Q, 0.25 1/Å thick, 100 vectors were drawn at random. The table gives S(Q, E) in thousandths of fm² per meV and atom, averaged over ranges of Q in 1/Å. Empty rows are skipped. Below the optical modes the scattering comes from few of the vectors, and is the least sure. Warming fills the low modes, but its thermal factor also weakens every one-phonon line, so the warm spectrum can lie under the cold one at high energies.

| Energy (meV) | 20 K, Q 0 to 2 | 20 K, Q 2 to 4 | 20 K, Q 4 to 6 | 20 K, Q 6 to 8 | 20 K, Q 8 to 10 | 300 K, Q 2 to 10 |
| --- | --- | --- | --- | --- | --- | --- |
| 0.0 to 1.0 | 0.1 | 2.9 | 5.0 | 0.0 | 4.5 | 27.0 |
| 1.0 to 2.0 | 0.6 | 0.3 | 8.4 | 11.3 | 27.7 | 91.6 |
| 2.0 to 3.0 | 1.9 | 23.5 | 56.9 | 107.5 | 166.5 | 332.1 |
| 3.0 to 4.1 | 0.7 | 8.1 | 19.8 | 49.6 | 52.8 | 136.3 |
| 4.1 to 5.1 | 0.7 | 8.8 | 18.9 | 45.0 | 54.8 | 131.9 |
| 5.1 to 6.1 | 0.9 | 11.4 | 27.5 | 50.2 | 66.5 | 134.4 |
| 6.1 to 7.1 | 1.5 | 17.5 | 40.2 | 72.7 | 118.1 | 180.0 |
| 7.1 to 8.1 | 2.2 | 34.9 | 85.4 | 165.5 | 241.0 | 326.5 |
| 8.1 to 9.1 | 2.4 | 33.3 | 78.2 | 128.5 | 231.8 | 272.6 |
| 9.1 to 10.2 | 3.3 | 37.2 | 84.8 | 159.9 | 243.3 | 286.1 |
| 10.2 to 11.2 | 3.6 | 33.8 | 83.1 | 152.3 | 242.4 | 263.8 |
| 11.2 to 12.2 | 3.6 | 36.7 | 91.8 | 178.4 | 252.6 | 278.6 |
| 12.2 to 13.2 | 4.4 | 38.9 | 98.9 | 195.9 | 297.6 | 296.3 |
| 13.2 to 14.2 | 4.4 | 35.8 | 88.6 | 181.5 | 277.9 | 260.2 |
| 14.2 to 15.2 | 5.0 | 39.8 | 92.5 | 185.7 | 285.6 | 254.8 |
| 15.2 to 16.3 | 5.1 | 33.3 | 89.9 | 157.4 | 260.2 | 216.6 |
| 16.3 to 17.3 | 4.8 | 32.8 | 86.6 | 153.9 | 240.4 | 199.0 |
| 17.3 to 18.3 | 6.8 | 40.1 | 108.4 | 200.1 | 332.8 | 254.3 |
| 18.3 to 19.3 | 5.1 | 36.2 | 97.3 | 171.0 | 281.2 | 213.6 |
| 19.3 to 20.3 | 3.3 | 21.2 | 57.1 | 104.7 | 158.6 | 118.1 |
| 20.3 to 21.3 | 2.7 | 15.7 | 41.5 | 81.3 | 119.1 | 86.6 |
| 21.3 to 22.3 | 3.9 | 15.6 | 44.7 | 83.4 | 125.3 | 88.5 |
| 22.3 to 23.4 | 4.5 | 17.5 | 47.7 | 90.4 | 145.0 | 95.6 |
| 23.4 to 24.4 | 4.7 | 19.5 | 58.1 | 104.2 | 166.6 | 106.6 |
| 24.4 to 25.4 | 3.6 | 15.1 | 43.3 | 84.0 | 131.8 | 83.1 |
| 25.4 to 26.4 | 4.7 | 19.2 | 55.6 | 105.1 | 165.3 | 104.2 |
| 26.4 to 27.4 | 3.1 | 13.7 | 37.8 | 70.1 | 115.7 | 70.4 |
| 27.4 to 28.4 | 2.2 | 12.4 | 34.3 | 63.9 | 99.7 | 60.0 |
| 28.4 to 29.5 | 1.8 | 15.0 | 39.4 | 70.9 | 107.9 | 66.6 |
| 29.5 to 30.5 | 1.6 | 13.8 | 36.8 | 66.0 | 104.0 | 62.3 |
| 30.5 to 31.5 | 1.4 | 12.5 | 33.3 | 61.6 | 90.1 | 55.0 |
| 31.5 to 32.5 | 1.3 | 12.6 | 33.8 | 57.2 | 96.8 | 54.7 |
| 32.5 to 33.5 | 0.8 | 9.7 | 26.9 | 48.9 | 76.0 | 43.5 |
| 33.5 to 34.5 | 0.9 | 11.7 | 29.2 | 56.5 | 83.3 | 48.2 |
| 34.5 to 35.5 | 0.6 | 6.6 | 19.4 | 38.6 | 58.1 | 31.9 |
| 35.5 to 36.6 | 0.4 | 3.8 | 10.8 | 22.0 | 29.6 | 17.1 |
| 36.6 to 37.6 | 0.1 | 1.1 | 3.0 | 6.9 | 8.4 | 4.9 |
| 38.6 to 39.6 | 0.1 | 2.0 | 5.2 | 9.7 | 14.1 | 7.9 |

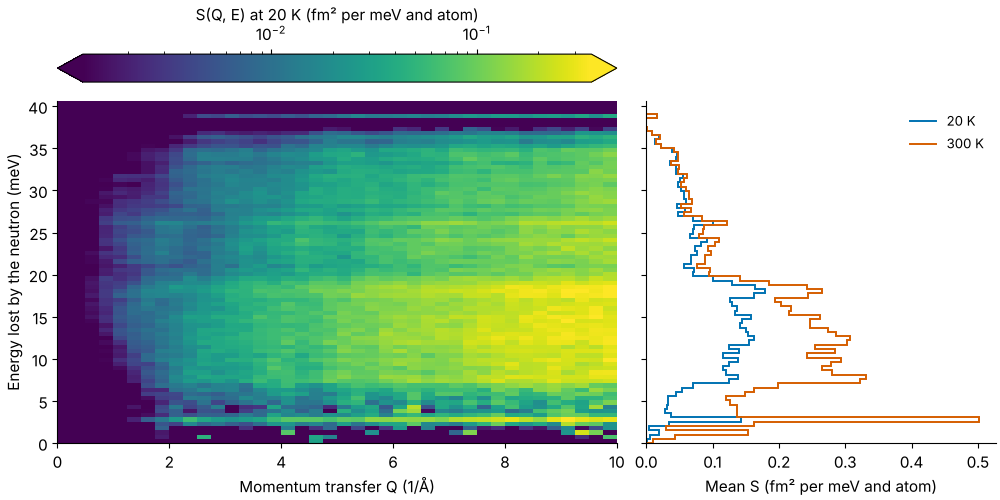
The coherent one-phonon scattering by a powder of S2 at 20 K (left, on a logarithmic scale), and its mean over Q from 2 to 10 1/Å at two temperatures (right). The speckle comes from sampling 100 vectors in each shell of Q.

These are the peaks of the mean spectrum at 20 K. A peak is a bin, 0.51 meV wide, that stands over three combined standard errors above the dip between it and any higher one. The search starts after the first bin that lies wholly above 0.1 THz, and at most the ten highest are listed.

| Energy (meV) | THz | S (fm² per meV and atom) | Standard error of S over ten batches of directions |
| --- | --- | --- | --- |
| 2.8 | 0.68 | 0.1427 | ±0.0055 |
| 7.9 | 1.90 | 0.1381 | ±0.0038 |
| 9.9 | 2.39 | 0.1383 | ±0.0025 |
| 12.4 | 3.01 | 0.1617 | ±0.0045 |
| 15.0 | 3.62 | 0.1572 | ±0.0041 |
| 18.0 | 4.36 | 0.1784 | ±0.0035 |
| 24.1 | 5.83 | 0.0913 | ±0.0017 |
| 26.2 | 6.32 | 0.1011 | ±0.0029 |
| 27.7 | 6.69 | 0.0588 | ±0.0012 |
| 28.7 | 6.94 | 0.0601 | ±0.0015 |

## Limits

As a test, six supercells were drawn from the harmonic phonons' own distribution of displacements, with zero-point motion. This is the rms force that the harmonic constants miss in them, as a share of the whole, at the first of 100, 300 and 600 K where it passes 40%. The test's supercell is smaller than the phonons', and has harmonic constants of its own. A large share need not shift an element's mean frequency much.

| T (K) | All atoms of S2 | Ti | Ge | Ba |
| --- | --- | --- | --- | --- |
| 600 | 29% | 26% | 28% | 49% |

The bars cover the sampling alone. Incoherent scattering, absorption, scattering by several phonons and the modes' widths are left out, as is which Q and E an instrument can reach. For Ba in S2 49% of the rms force isn't harmonic at 600 K, so that element's motion is rough from there.
